# Powder patterns and thermal motion: Ba12Zr2Ti2Si3Ge3Pb2O36, polymorph F1

DFT here is VASP in r²SCAN+rVV10.

The nominal charges in Ba12Zr2Ti2Si3Ge3Pb2O36 are Ba +2, Zr +4, Ti +4, Si +4, Ge +4, Pb +4 and O -2.

The phonons here are calculated in the learned interatomic potential that was used for the structure search.

A powder pattern is how a laboratory would recognise the phase. The lines' places follow from the cell by Bragg's law, λ = 2d sin θ, and their strengths from the structure factor F = Σ f·exp(−2π² g·U·g)·exp(2πi g·r), summed over the atoms. Here g is the reciprocal vector of length 1/d, r an atom's place, U its tensor of mean square displacements, and f its scattering strength. For X-rays f starts at the atomic number and falls with sin θ/λ, and for neutrons it's a fixed length, which doesn't grow with the atomic number. Both come from standard tables for neutral, natural atoms. The wavelength is set to λ = 1.5406 Å (copper Kα₁) throughout.

Polymorph F1's values are those of ordering F1-1 (P1, 60 atoms) alone. It stands for 100% of the weight at 300 K, which is its own and that of any other orderings that weren't calculated and are assigned to it. It is periodic, so disorder among the sites isn't included.

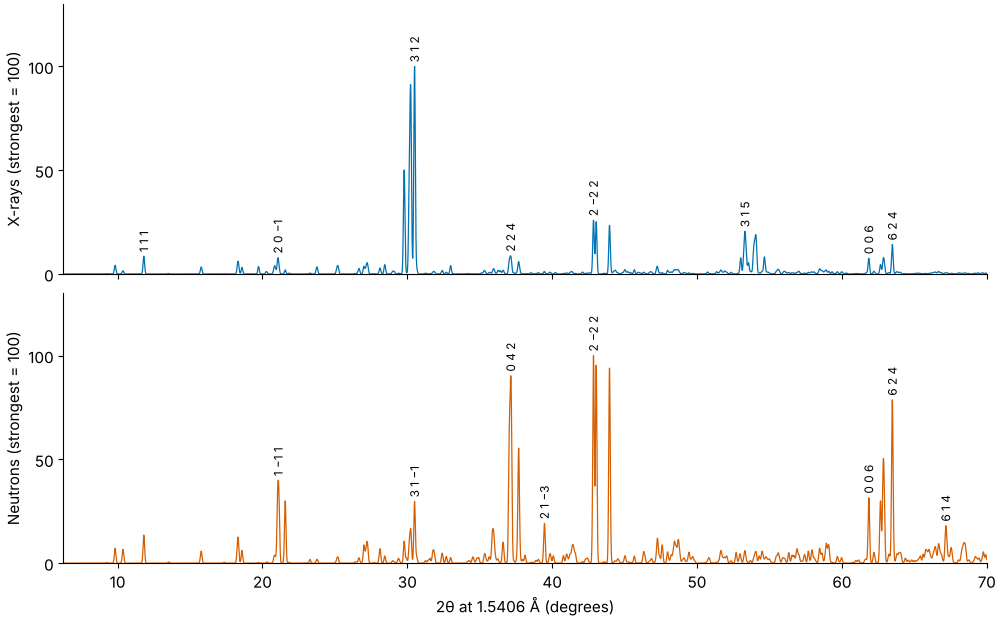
The calculated powder pattern of F1, for X-rays (top) and neutrons (bottom). Lines are given a full width of 0.12°, and some strong peaks are labelled, in the conventional cell of F1, by the reflection that adds the most at their top.

## Polymorph F1

DFT's static cell, in P1, has a = 10.023, b = 10.153 and c = 10.263 Å, with α = 60.7°, β = 80.9° and γ = 71.4°. The thermal strain comes from the learned potential's phonons in twelve strained cells. To first order it is the elastic compliance times Σ E·γ/V, where E is a mode's energy with its zero-point part, γ its Grüneisen tensor and V the volume. At 300 K that gives 0.46%, 0.48% and 0.55% along a, b and c. The cell then has a = 10.069, b = 10.202 and c = 10.319 Å, with α = 60.6°, β = 80.9° and γ = 71.3°, which is 1.3% larger in volume. The fractional coordinates are left as DFT's.

### Thermal motion

An atom of mass m has U = Σ E·e·e*/(m·ω²), averaged over the mesh's wave vectors and summed over the branches, where E is a mode's energy with its zero-point part and e the atom's part of its eigenvector. These come from the learned potential's harmonic phonons, on a mesh of 6×6×6. A finite mesh misses a little of the longest waves' motion. At 300 K the distinct sites have the following, in Å², with B = 8π²U for the mean.

| Element and Wyckoff letter | x | y | z | Least U | Middle | Greatest | Mean U | B |
| --- | --- | --- | --- | --- | --- | --- | --- | --- |
| O a | 0.1602 | 0.4081 | 0.8867 | 0.0053 | 0.0091 | 0.0134 | 0.0093 | 0.73 |
| O a | 0.3861 | 0.2100 | 0.8342 | 0.0041 | 0.0102 | 0.0171 | 0.0105 | 0.83 |
| O a | 0.4211 | 0.4207 | 0.9723 | 0.0054 | 0.0092 | 0.0126 | 0.0091 | 0.72 |
| O a | 0.1481 | 0.1050 | 0.9978 | 0.0037 | 0.0122 | 0.0139 | 0.0099 | 0.78 |
| O a | 0.1158 | 0.2815 | 0.2015 | 0.0075 | 0.0105 | 0.0117 | 0.0099 | 0.78 |
| O a | 0.3717 | 0.0836 | 0.1406 | 0.0051 | 0.0086 | 0.0109 | 0.0082 | 0.65 |
| O a | 0.6072 | 0.6581 | 0.4603 | 0.0058 | 0.0102 | 0.0122 | 0.0094 | 0.74 |
| O a | 0.8601 | 0.3928 | 0.5371 | 0.0056 | 0.0077 | 0.0105 | 0.0079 | 0.62 |
| O a | 0.9206 | 0.5685 | 0.6901 | 0.0055 | 0.0090 | 0.0126 | 0.0091 | 0.72 |
| O a | 0.6550 | 0.2663 | 0.6703 | 0.0036 | 0.0112 | 0.0132 | 0.0094 | 0.74 |
| O a | 0.6751 | 0.4532 | 0.7669 | 0.0057 | 0.0095 | 0.0125 | 0.0092 | 0.73 |
| O a | 0.8813 | 0.2044 | 0.8240 | 0.0039 | 0.0099 | 0.0163 | 0.0100 | 0.79 |
| O a | 0.1107 | 0.7813 | 0.1630 | 0.0039 | 0.0111 | 0.0168 | 0.0106 | 0.84 |
| O a | 0.3776 | 0.5325 | 0.1597 | 0.0042 | 0.0129 | 0.0212 | 0.0128 | 1.01 |
| O a | 0.3698 | 0.7445 | 0.2952 | 0.0045 | 0.0099 | 0.0123 | 0.0089 | 0.70 |
| O a | 0.1283 | 0.4272 | 0.3709 | 0.0046 | 0.0096 | 0.0123 | 0.0088 | 0.70 |
| O a | 0.1275 | 0.6373 | 0.5041 | 0.0041 | 0.0137 | 0.0226 | 0.0135 | 1.06 |
| O a | 0.3940 | 0.3877 | 0.5026 | 0.0040 | 0.0104 | 0.0164 | 0.0103 | 0.81 |
| O a | 0.6159 | 0.9572 | 0.8373 | 0.0040 | 0.0102 | 0.0186 | 0.0110 | 0.86 |
| O a | 0.8426 | 0.7066 | 0.8880 | 0.0055 | 0.0092 | 0.0131 | 0.0093 | 0.73 |
| O a | 0.8521 | 0.8958 | 0.0043 | 0.0037 | 0.0127 | 0.0149 | 0.0104 | 0.82 |
| O a | 0.5880 | 0.6014 | 0.9754 | 0.0058 | 0.0094 | 0.0127 | 0.0093 | 0.73 |
| O a | 0.6291 | 0.7750 | 0.1433 | 0.0052 | 0.0086 | 0.0106 | 0.0081 | 0.64 |
| O a | 0.8884 | 0.5154 | 0.2065 | 0.0066 | 0.0107 | 0.0112 | 0.0095 | 0.75 |
| O a | 0.1284 | 0.0887 | 0.5238 | 0.0051 | 0.0085 | 0.0105 | 0.0080 | 0.63 |
| O a | 0.3831 | 0.8939 | 0.4601 | 0.0068 | 0.0102 | 0.0112 | 0.0094 | 0.74 |
| O a | 0.3514 | 0.0691 | 0.6633 | 0.0037 | 0.0120 | 0.0142 | 0.0099 | 0.79 |
| O a | 0.0887 | 0.7515 | 0.6886 | 0.0052 | 0.0090 | 0.0120 | 0.0087 | 0.69 |
| O a | 0.1184 | 0.9570 | 0.8313 | 0.0042 | 0.0097 | 0.0158 | 0.0099 | 0.78 |
| O a | 0.3460 | 0.7631 | 0.7760 | 0.0052 | 0.0089 | 0.0128 | 0.0090 | 0.71 |
| O a | 0.6150 | 0.3089 | 0.1718 | 0.0040 | 0.0136 | 0.0247 | 0.0141 | 1.11 |
| O a | 0.8854 | 0.0707 | 0.1534 | 0.0041 | 0.0109 | 0.0154 | 0.0101 | 0.80 |
| O a | 0.8734 | 0.2066 | 0.3686 | 0.0045 | 0.0099 | 0.0121 | 0.0088 | 0.69 |
| O a | 0.6297 | 0.9632 | 0.2981 | 0.0045 | 0.0100 | 0.0124 | 0.0089 | 0.71 |
| O a | 0.6183 | 0.1010 | 0.5101 | 0.0041 | 0.0111 | 0.0172 | 0.0108 | 0.85 |
| O a | 0.8903 | 0.8607 | 0.4938 | 0.0041 | 0.0126 | 0.0244 | 0.0137 | 1.08 |
| Si a | 0.5012 | 0.4727 | 0.0559 | 0.0040 | 0.0044 | 0.0054 | 0.0046 | 0.36 |
| Si a | 0.7662 | 0.3472 | 0.6904 | 0.0036 | 0.0041 | 0.0053 | 0.0043 | 0.34 |
| Si a | 0.0063 | 0.6974 | 0.6091 | 0.0040 | 0.0044 | 0.0053 | 0.0045 | 0.36 |
| Ti a | 0.0030 | 0.3336 | 0.3299 | 0.0043 | 0.0054 | 0.0071 | 0.0056 | 0.44 |
| Ti a | 0.4974 | 0.8376 | 0.3331 | 0.0045 | 0.0049 | 0.0063 | 0.0052 | 0.41 |
| Ge a | 0.2636 | 0.2166 | 0.9828 | 0.0035 | 0.0046 | 0.0047 | 0.0043 | 0.34 |
| Ge a | 0.7374 | 0.8014 | 0.9850 | 0.0036 | 0.0045 | 0.0047 | 0.0043 | 0.34 |
| Ge a | 0.2394 | 0.9533 | 0.6795 | 0.0035 | 0.0046 | 0.0048 | 0.0043 | 0.34 |
| Zr a | 0.0009 | 0.9975 | 0.0025 | 0.0031 | 0.0036 | 0.0038 | 0.0035 | 0.28 |
| Zr a | 0.5022 | 0.1678 | 0.6640 | 0.0031 | 0.0036 | 0.0038 | 0.0035 | 0.28 |
| Ba a | 0.8726 | 0.4078 | 0.9820 | 0.0064 | 0.0085 | 0.0121 | 0.0090 | 0.71 |
| Ba a | 0.6157 | 0.1515 | 0.9981 | 0.0053 | 0.0057 | 0.0077 | 0.0063 | 0.49 |
| Ba a | 0.3775 | 0.5585 | 0.6787 | 0.0063 | 0.0086 | 0.0113 | 0.0087 | 0.69 |
| Ba a | 0.1119 | 0.3176 | 0.6695 | 0.0055 | 0.0062 | 0.0073 | 0.0063 | 0.50 |
| Ba a | 0.8635 | 0.6965 | 0.3368 | 0.0061 | 0.0067 | 0.0089 | 0.0072 | 0.57 |
| Ba a | 0.6380 | 0.4674 | 0.3389 | 0.0059 | 0.0068 | 0.0085 | 0.0070 | 0.56 |
| Ba a | 0.3866 | 0.8520 | 0.9948 | 0.0053 | 0.0060 | 0.0074 | 0.0063 | 0.49 |
| Ba a | 0.1303 | 0.6105 | 0.9839 | 0.0062 | 0.0080 | 0.0116 | 0.0086 | 0.68 |
| Ba a | 0.8874 | 0.0133 | 0.6697 | 0.0053 | 0.0056 | 0.0072 | 0.0060 | 0.48 |
| Ba a | 0.6348 | 0.7542 | 0.6799 | 0.0070 | 0.0083 | 0.0108 | 0.0087 | 0.69 |
| Ba a | 0.3668 | 0.1994 | 0.3365 | 0.0059 | 0.0068 | 0.0083 | 0.0070 | 0.55 |
| Ba a | 0.1359 | 0.9709 | 0.3282 | 0.0058 | 0.0067 | 0.0083 | 0.0069 | 0.55 |
| Pb a | 0.2517 | 0.5842 | 0.3329 | 0.0030 | 0.0033 | 0.0036 | 0.0033 | 0.26 |
| Pb a | 0.7520 | 0.0847 | 0.3324 | 0.0031 | 0.0031 | 0.0038 | 0.0033 | 0.26 |

| T (K) | Mean U of O | Mean U of Si | Mean U of Ti | Mean U of Ge | Mean U of Zr | Mean U of Ba | Mean U of Pb |
| --- | --- | --- | --- | --- | --- | --- | --- |
| 0 | 0.0038 | 0.0016 | 0.0016 | 0.0012 | 0.0010 | 0.0013 | 0.0007 |
| 100 | 0.0048 | 0.0022 | 0.0024 | 0.0018 | 0.0015 | 0.0027 | 0.0013 |
| 200 | 0.0072 | 0.0033 | 0.0038 | 0.0030 | 0.0025 | 0.0050 | 0.0023 |
| 300 | 0.0099 | 0.0045 | 0.0054 | 0.0043 | 0.0035 | 0.0074 | 0.0033 |
| 400 | 0.0127 | 0.0058 | 0.0071 | 0.0056 | 0.0046 | 0.0097 | 0.0044 |
| 600 | 0.0186 | 0.0084 | 0.0104 | 0.0083 | 0.0068 | 0.0146 | 0.0066 |
| 900 | 0.0276 | 0.0124 | 0.0156 | 0.0124 | 0.0101 | 0.0218 | 0.0098 |

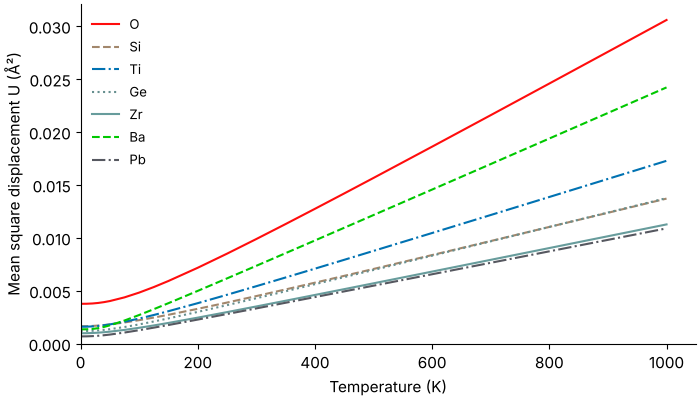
The harmonic mean square displacement along one direction in F1, averaged over directions and over each element's atoms. What remains at 0 K is zero-point motion.

### The strongest X-ray line, worked through

For 0 0 3, d = 2.9975 Å, so 2θ = 29.78° and sin θ/λ = 0.1668 per Å. Each element's sum is over its atoms in the calculated cell of 60, and holds their phases and thermal factors.

| Element | f (electrons) | Sum, real part | Imaginary part |
| --- | --- | --- | --- |
| O | 6.19 | −9.374 | 0.212 |
| Si | 10.36 | 1.844 | 0.413 |
| Ti | 17.08 | 1.975 | −0.068 |
| Ge | 26.81 | 2.851 | −0.355 |
| Zr | 32.90 | 1.982 | −0.002 |
| Ba | 46.75 | 11.617 | −0.047 |
| Pb | 72.23 | 1.984 | −0.026 |

Adding f times each sum gives |F| = 823.0 electrons. The line's strength is |F|² times the number of equivalent reflections, 2, times the Lorentz and polarisation factor (1 + cos²2θ)/(sin²θ·cos θ) = 27.5. Neutrons have the same form without the factor 1 + cos²2θ.

### Lines

From 2θ = 3.1° to 70°, 313 distinct reflections reach 1% of the strongest for X-rays or for neutrons. These are the 150 strongest. Reflections that overlap are listed apart.

| h k l | d (Å) | 2θ (°) | Equivalents | X-ray F (electrons) | X-ray strength (strongest = 100) | Neutron F (fm) | Neutron strength (strongest = 100) |
| --- | --- | --- | --- | --- | --- | --- | --- |
| 0 0 1 | 8.9924 | 9.83 | 2 | 75.7 | 8.3 | 17.3 | 7.2 |
| 0 1 0 | 8.5309 | 10.36 | 2 | 42.3 | 2.3 | 14.6 | 4.6 |
| 0 1 1 | 8.4972 | 10.40 | 2 | 26.7 | 0.9 | 11.0 | 2.6 |
| 1 1 0 | 7.4927 | 11.80 | 2 | 91.8 | 8.4 | 20.9 | 7.3 |
| 1 1 1 | 7.4794 | 11.82 | 2 | 95.2 | 9.0 | 20.0 | 6.6 |
| 1 −1 0 | 5.6217 | 15.75 | 2 | 74.8 | 3.1 | 18.3 | 3.2 |
| −1 1 1 | 5.6079 | 15.79 | 2 | 85.7 | 4.1 | 18.3 | 3.1 |
| 1 1 −1 | 4.8517 | 18.27 | 2 | 98.9 | 4.0 | 27.5 | 5.3 |
| 1 1 2 | 4.8409 | 18.31 | 2 | 98.5 | 4.0 | 27.7 | 5.4 |
| 0 2 1 | 4.8329 | 18.34 | 2 | 125.4 | 6.4 | 23.9 | 4.0 |
| 2 0 0 | 4.7702 | 18.59 | 2 | 123.1 | 6.0 | 29.6 | 6.0 |
| 0 0 2 | 4.4962 | 19.73 | 2 | 142.9 | 7.2 | 7.8 | 0.4 |
| 0 2 0 | 4.2655 | 20.81 | 2 | 140.0 | 6.2 | 23.4 | 3.0 |
| 0 2 2 | 4.2486 | 20.89 | 2 | 121.9 | 4.6 | 20.4 | 2.3 |
| 1 −1 1 | 4.2175 | 21.05 | 2 | 127.0 | 4.9 | 71.7 | 27.5 |
| 2 0 1 | 4.2174 | 21.05 | 2 | 124.8 | 4.8 | 14.9 | 1.2 |
| 2 0 −1 | 4.2106 | 21.08 | 2 | 125.6 | 4.8 | 13.4 | 1.0 |
| −1 1 2 | 4.2001 | 21.14 | 2 | 126.6 | 4.9 | 73.0 | 28.2 |
| 2 2 1 | 4.1166 | 21.57 | 2 | 114.3 | 3.8 | 76.9 | 30.1 |
| 2 2 0 | 3.7463 | 23.73 | 2 | 122.7 | 3.6 | 10.8 | 0.5 |
| 2 2 2 | 3.7397 | 23.77 | 2 | 108.3 | 2.8 | 13.3 | 0.8 |
| 1 −2 0 | 3.5404 | 25.13 | 2 | 146.0 | 4.5 | 21.4 | 1.7 |
| −1 2 2 | 3.5287 | 25.22 | 2 | 177.6 | 6.6 | 25.4 | 2.4 |
| 0 2 −1 | 3.2997 | 27.00 | 2 | 154.9 | 4.4 | 34.1 | 3.9 |
| 0 2 3 | 3.2841 | 27.13 | 2 | 159.3 | 4.6 | 35.7 | 4.2 |
| 2 0 2 | 3.2751 | 27.21 | 2 | 175.7 | 5.5 | 41.5 | 5.6 |
| 2 0 −2 | 3.2687 | 27.26 | 2 | 186.7 | 6.2 | 42.3 | 5.8 |
| 0 3 1 | 3.1740 | 28.09 | 2 | 139.4 | 3.3 | 37.8 | 4.4 |
| 0 3 2 | 3.1688 | 28.14 | 2 | 136.6 | 3.1 | 33.3 | 3.4 |
| 2 3 1 | 3.1369 | 28.43 | 2 | 181.5 | 5.4 | 26.8 | 2.1 |
| 2 3 2 | 3.1332 | 28.46 | 2 | 158.2 | 4.1 | 22.2 | 1.5 |
| 1 −1 2 | 3.0783 | 28.98 | 2 | 126.5 | 2.5 | 19.5 | 1.1 |
| 0 0 3 | 2.9975 | 29.78 | 2 | 823.0 | 100.0 | 61.6 | 10.4 |
| 1 3 0 | 2.9629 | 30.14 | 2 | 775.4 | 86.5 | 56.3 | 8.5 |
| −2 2 1 | 2.9551 | 30.22 | 2 | 781.0 | 87.3 | 50.4 | 6.8 |
| 1 3 3 | 2.9520 | 30.25 | 2 | 779.2 | 86.7 | 59.4 | 9.4 |
| 3 1 2 | 2.9291 | 30.49 | 2 | 834.9 | 97.8 | 71.3 | 13.3 |
| 1 −2 1 | 2.9284 | 30.50 | 2 | 197.2 | 5.5 | 35.1 | 3.2 |
| 3 1 −1 | 2.9281 | 30.51 | 2 | 833.7 | 97.5 | 71.5 | 13.4 |
| −1 2 3 | 2.9152 | 30.64 | 2 | 179.8 | 4.5 | 33.9 | 3.0 |
| 2 3 0 | 2.8158 | 31.75 | 2 | 85.3 | 0.9 | 44.3 | 4.8 |
| 2 3 3 | 2.8079 | 31.84 | 2 | 65.4 | 0.5 | 40.3 | 3.9 |
| −1 3 1 | 2.7625 | 32.38 | 2 | 119.1 | 1.7 | 33.6 | 2.6 |
| −1 3 2 | 2.7586 | 32.43 | 2 | 126.0 | 2.0 | 34.5 | 2.8 |
| 3 3 1 | 2.7139 | 32.98 | 2 | 184.0 | 4.0 | 25.2 | 1.4 |
| 3 3 2 | 2.7120 | 33.00 | 2 | 187.2 | 4.1 | 24.5 | 1.4 |
| 1 2 4 | 2.5671 | 34.92 | 2 | 26.0 | 0.1 | 36.0 | 2.6 |
| 2 0 −3 | 2.5357 | 35.37 | 2 | 127.4 | 1.7 | 40.3 | 3.2 |
| 3 −1 1 | 2.5170 | 35.64 | 2 | 113.6 | 1.3 | 38.5 | 2.9 |
| 2 4 2 | 2.5023 | 35.86 | 2 | 78.1 | 0.6 | 73.9 | 10.6 |
| 3 3 0 | 2.4976 | 35.93 | 2 | 179.7 | 3.2 | 68.1 | 9.0 |
| 3 3 3 | 2.4931 | 35.99 | 2 | 174.9 | 3.0 | 65.0 | 8.2 |
| 1 1 −3 | 2.4543 | 36.58 | 2 | 129.5 | 1.6 | 48.8 | 4.5 |
| 1 1 4 | 2.4510 | 36.63 | 2 | 149.2 | 2.1 | 53.0 | 5.2 |
| 2 2 −2 | 2.4259 | 37.03 | 2 | 335.2 | 10.3 | 163.8 | 49.2 |
| 2 2 4 | 2.4205 | 37.11 | 2 | 337.4 | 10.4 | 163.9 | 49.1 |
| 0 4 2 | 2.4164 | 37.18 | 2 | 322.5 | 9.5 | 177.4 | 57.3 |
| 2 3 −1 | 2.3880 | 37.64 | 2 | 143.3 | 1.8 | 46.7 | 3.9 |
| 4 0 0 | 2.3851 | 37.68 | 2 | 336.6 | 10.0 | 170.1 | 51.4 |
| 2 3 4 | 2.3801 | 37.77 | 2 | 166.0 | 2.4 | 46.3 | 3.8 |
| −1 2 4 | 2.3585 | 38.13 | 2 | 9.0 | 0.0 | 46.5 | 3.8 |
| 4 3 1 | 2.2829 | 39.44 | 2 | 101.0 | 0.8 | 51.5 | 4.3 |
| 4 3 2 | 2.2820 | 39.46 | 2 | 130.6 | 1.4 | 57.0 | 5.3 |
| 2 1 −3 | 2.2810 | 39.47 | 2 | 44.3 | 0.2 | 58.5 | 5.6 |
| 2 1 4 | 2.2803 | 39.49 | 2 | 33.5 | 0.1 | 56.3 | 5.2 |
| 3 −2 0 | 2.2626 | 39.81 | 2 | 116.5 | 1.1 | 41.0 | 2.7 |
| −3 2 2 | 2.2585 | 39.88 | 2 | 119.9 | 1.1 | 45.9 | 3.4 |
| 0 0 4 | 2.2481 | 40.08 | 2 | 3.7 | 0.0 | 47.0 | 3.5 |
| 1 −3 1 | 2.2114 | 40.77 | 2 | 92.4 | 0.6 | 47.4 | 3.5 |
| −1 3 4 | 2.2014 | 40.97 | 2 | 97.4 | 0.7 | 45.1 | 3.1 |
| 3 −1 2 | 2.1976 | 41.04 | 2 | 84.9 | 0.5 | 41.2 | 2.6 |
| 2 −3 0 | 2.1869 | 41.25 | 2 | 59.0 | 0.3 | 45.4 | 3.1 |
| −2 3 3 | 2.1803 | 41.38 | 2 | 56.1 | 0.2 | 55.2 | 4.6 |
| 3 2 −2 | 2.1764 | 41.46 | 2 | 48.7 | 0.2 | 53.2 | 4.2 |
| 3 2 4 | 2.1739 | 41.51 | 2 | 8.9 | 0.0 | 47.2 | 3.3 |
| 2 −2 2 | 2.1087 | 42.85 | 2 | 878.2 | 51.3 | 266.1 | 100.0 |
| −2 2 4 | 2.1001 | 43.04 | 2 | 872.3 | 50.1 | 261.4 | 95.7 |
| 4 4 2 | 2.0583 | 43.96 | 2 | 854.5 | 45.9 | 263.4 | 93.7 |
| 1 5 3 | 2.0112 | 45.04 | 2 | 203.2 | 2.5 | 44.5 | 2.6 |
| 0 1 5 | 1.9551 | 46.41 | 2 | 76.5 | 0.3 | 46.7 | 2.7 |
| 0 5 2 | 1.9230 | 47.23 | 2 | 255.9 | 3.5 | 44.7 | 2.4 |
| 0 5 3 | 1.9211 | 47.28 | 2 | 231.5 | 2.9 | 44.8 | 2.4 |
| 1 5 1 | 1.9211 | 47.28 | 2 | 147.8 | 1.2 | 64.6 | 5.0 |
| 1 5 4 | 1.9158 | 47.42 | 2 | 128.9 | 0.9 | 46.6 | 2.6 |
| 4 2 −2 | 1.9094 | 47.59 | 2 | 103.7 | 0.6 | 64.9 | 5.0 |
| 4 2 4 | 1.9087 | 47.60 | 2 | 91.4 | 0.4 | 54.0 | 3.4 |
| 5 1 2 | 1.8955 | 47.96 | 2 | 137.9 | 1.0 | 47.1 | 2.6 |
| −2 4 1 | 1.8813 | 48.34 | 2 | 169.2 | 1.4 | 56.6 | 3.7 |
| 3 3 −2 | 1.8778 | 48.44 | 2 | 206.9 | 2.2 | 63.7 | 4.6 |
| −2 4 3 | 1.8778 | 48.44 | 2 | 130.5 | 0.9 | 51.1 | 3.0 |
| 3 3 5 | 1.8734 | 48.56 | 2 | 209.0 | 2.2 | 70.0 | 5.6 |
| 4 −2 0 | 1.8697 | 48.66 | 2 | 156.1 | 1.2 | 53.8 | 3.3 |
| 4 0 3 | 1.8681 | 48.70 | 2 | 109.5 | 0.6 | 61.0 | 4.2 |
| −4 2 2 | 1.8670 | 48.73 | 2 | 159.3 | 1.3 | 55.5 | 3.5 |
| 4 0 −3 | 1.8646 | 48.80 | 2 | 116.1 | 0.7 | 55.0 | 3.4 |
| 2 −3 2 | 1.7357 | 52.69 | 2 | 27.8 | 0.0 | 63.9 | 4.1 |
| −2 3 5 | 1.7281 | 52.94 | 2 | 24.6 | 0.0 | 60.2 | 3.6 |
| 1 3 −3 | 1.7260 | 53.01 | 2 | 610.5 | 15.3 | 43.6 | 1.9 |
| 1 3 6 | 1.7196 | 53.23 | 2 | 608.9 | 15.1 | 39.7 | 1.5 |
| 3 1 5 | 1.7174 | 53.30 | 2 | 655.5 | 17.4 | 54.6 | 2.9 |
| 3 1 −4 | 1.7167 | 53.32 | 2 | 649.1 | 17.1 | 49.7 | 2.4 |
| −1 5 1 | 1.7145 | 53.40 | 2 | 518.1 | 10.8 | 21.5 | 0.5 |
| −1 5 4 | 1.7100 | 53.55 | 2 | 512.5 | 10.5 | 14.8 | 0.2 |
| 2 6 3 | 1.7000 | 53.89 | 2 | 489.8 | 9.5 | 6.9 | 0.0 |
| 4 4 −1 | 1.6986 | 53.93 | 2 | 595.1 | 14.0 | 32.5 | 1.0 |
| 5 −1 1 | 1.6967 | 54.00 | 2 | 639.6 | 16.1 | 51.4 | 2.5 |
| 4 4 5 | 1.6949 | 54.06 | 2 | 599.3 | 14.1 | 34.0 | 1.1 |
| −5 1 2 | 1.6942 | 54.09 | 2 | 636.3 | 15.9 | 49.1 | 2.3 |
| 0 2 6 | 1.6829 | 54.48 | 2 | 146.0 | 0.8 | 51.7 | 2.5 |
| 6 2 1 | 1.6782 | 54.65 | 2 | 649.2 | 16.2 | 37.6 | 1.3 |
| 1 −2 4 | 1.6319 | 56.33 | 2 | 190.8 | 1.3 | 75.0 | 5.0 |
| −1 2 6 | 1.6262 | 56.55 | 2 | 180.0 | 1.1 | 64.3 | 3.7 |
| 1 1 6 | 1.6030 | 57.44 | 2 | 64.7 | 0.1 | 54.5 | 2.6 |
| 2 5 −1 | 1.5971 | 57.67 | 2 | 152.9 | 0.8 | 74.6 | 4.8 |
| 2 5 6 | 1.5906 | 57.93 | 2 | 162.8 | 0.9 | 78.1 | 5.2 |
| 3 −4 0 | 1.5778 | 58.45 | 2 | 266.9 | 2.3 | 76.2 | 4.9 |
| −3 4 4 | 1.5733 | 58.63 | 2 | 242.8 | 1.9 | 66.2 | 3.7 |
| 3 6 1 | 1.5660 | 58.93 | 2 | 249.6 | 2.0 | 69.8 | 4.1 |
| 3 6 5 | 1.5621 | 59.09 | 2 | 243.0 | 1.9 | 76.4 | 4.8 |
| 0 5 −1 | 1.5483 | 59.67 | 2 | 254.6 | 2.0 | 58.4 | 2.8 |
| 0 5 6 | 1.5412 | 59.97 | 2 | 243.6 | 1.8 | 57.7 | 2.7 |
| 0 0 6 | 1.4987 | 61.86 | 2 | 688.3 | 13.7 | 197.3 | 30.1 |
| 6 4 0 | 1.4917 | 62.18 | 2 | 218.6 | 1.4 | 59.8 | 2.7 |
| 6 4 4 | 1.4906 | 62.23 | 2 | 215.7 | 1.3 | 59.7 | 2.7 |
| 2 6 0 | 1.4815 | 62.66 | 2 | 561.9 | 8.9 | 186.0 | 26.3 |
| 1 0 6 | 1.4810 | 62.68 | 2 | 9.2 | 0.0 | 57.4 | 2.5 |
| −4 4 2 | 1.4775 | 62.84 | 2 | 613.4 | 10.5 | 216.7 | 35.5 |
| 2 6 6 | 1.4760 | 62.92 | 2 | 561.2 | 8.8 | 184.4 | 25.7 |
| 4 −1 4 | 1.4691 | 63.25 | 2 | 124.1 | 0.4 | 59.3 | 2.6 |
| 6 2 4 | 1.4646 | 63.47 | 2 | 716.3 | 14.1 | 231.6 | 40.0 |
| 6 2 −2 | 1.4640 | 63.49 | 2 | 708.2 | 13.7 | 225.2 | 37.8 |
| 2 4 7 | 1.4577 | 63.80 | 2 | 127.9 | 0.4 | 61.6 | 2.8 |
| 1 5 −2 | 1.4256 | 65.41 | 2 | 144.7 | 0.5 | 63.9 | 2.9 |
| 0 6 0 | 1.4218 | 65.61 | 2 | 19.8 | 0.0 | 67.2 | 3.2 |
| 1 5 7 | 1.4191 | 65.75 | 2 | 132.0 | 0.4 | 63.1 | 2.8 |
| 2 7 2 | 1.4169 | 65.87 | 2 | 55.9 | 0.1 | 62.4 | 2.8 |
| 2 7 5 | 1.4140 | 66.02 | 2 | 40.9 | 0.0 | 66.6 | 3.1 |
| 3 7 5 | 1.4052 | 66.48 | 2 | 85.5 | 0.2 | 59.9 | 2.5 |
| 4 7 3 | 1.4019 | 66.66 | 2 | 181.8 | 0.8 | 74.2 | 3.8 |
| 4 7 4 | 1.4011 | 66.70 | 2 | 199.9 | 1.0 | 76.1 | 4.0 |
| 6 1 4 | 1.3928 | 67.16 | 2 | 101.9 | 0.3 | 113.9 | 8.9 |
| 0 5 −2 | 1.3927 | 67.16 | 2 | 148.5 | 0.5 | 98.0 | 6.6 |
| 6 1 −3 | 1.3912 | 67.24 | 2 | 76.1 | 0.1 | 103.7 | 7.4 |
| 0 5 7 | 1.3861 | 67.52 | 2 | 130.4 | 0.4 | 93.5 | 6.0 |
| 2 −5 1 | 1.3734 | 68.23 | 2 | 165.6 | 0.6 | 63.8 | 2.7 |
| 6 6 3 | 1.3722 | 68.30 | 2 | 37.5 | 0.0 | 78.0 | 4.1 |
| 0 1 −6 | 1.3704 | 68.40 | 2 | 85.9 | 0.2 | 90.9 | 5.6 |
| 0 1 7 | 1.3686 | 68.51 | 2 | 79.4 | 0.1 | 84.9 | 4.8 |
| −2 5 6 | 1.3676 | 68.56 | 2 | 169.1 | 0.7 | 62.4 | 2.6 |
| −1 6 6 | 1.3467 | 69.78 | 2 | 31.7 | 0.0 | 64.0 | 2.7 |

## Limits

Texture, absorption, anomalous scattering and diffuse scattering are left out. Each ordering is periodic, so lines that come only from its order would be weaker, broader or absent in a disordered sample. No separate long-range electric term is added to the phonons, so the splitting of longitudinal from transverse optical modes is missing at Γ and rough near it.
